# Thermal expansion and heat capacity: MnAsTe4F, polymorph S1

The nominal charges in MnAsTe4F are Mn +4, As +5, Te -2 and F -1.

The phonons here are calculated in the learned interatomic potential that was used for the structure search.

A harmonic crystal doesn't expand. A real one does because its frequencies change with strain, so that straining it can lower the phonons' free energy at the cost of some elastic energy. Two routes are taken. The first expands to first order about the static structure, which gives every direction. The second finds the least of the free energy over several volumes, which also gives the bulk modulus against temperature, but it keeps the static shape of the cell at each volume. Neither includes the change of frequency that the phonons' own amplitudes bring.

## Polymorph S1

The structure (P2_1/m, 14 atoms) was taken from DFT and relaxed again in the learned potential, since phonons need a structure at rest in the forces that are used. Its volume went from 26.615 to 26.154 Å³ per atom, a change of −1.7%, and the furthest that an atom moved within the cell was 0.057 Å. The conventional cell is then a = 9.756, b = 4.005 and c = 10.340 Å, with α = 90.0°, β = 115.0° and γ = 90.0°.

The force constants come from moving each of the 14 atoms of the primitive cell by ±0.02 Å along three axes, in a supercell of 196 atoms whose shortest repeat is 18.7 Å. On a mesh of 18×8×8 wave vectors, which avoids Γ, the frequencies reach 13.29 THz and average 4.02 THz. The lowest is 0.07 THz, so none is imaginary.

The mesh's modes are spread as follows, per atom of the crystal. Each mode is divided among the elements by their shares of its kinetic energy.

| Frequency (THz) | All | F | Mn | As | Te |
| --- | --- | --- | --- | --- | --- |
| 0.00 to 0.44 | 0.0081 | 0.0002 | 0.0007 | 0.0009 | 0.0063 |
| 0.44 to 0.89 | 0.0482 | 0.0010 | 0.0034 | 0.0054 | 0.0385 |
| 0.89 to 1.33 | 0.1978 | 0.0028 | 0.0114 | 0.0156 | 0.1680 |
| 1.33 to 1.77 | 0.3139 | 0.0054 | 0.0264 | 0.0411 | 0.2409 |
| 1.77 to 2.22 | 0.2174 | 0.0048 | 0.0166 | 0.0277 | 0.1683 |
| 2.22 to 2.66 | 0.3438 | 0.0074 | 0.0273 | 0.0256 | 0.2834 |
| 2.66 to 3.10 | 0.2319 | 0.0060 | 0.0229 | 0.0091 | 0.1940 |
| 3.10 to 3.54 | 0.2338 | 0.0365 | 0.0235 | 0.0042 | 0.1696 |
| 3.54 to 3.99 | 0.1997 | 0.0255 | 0.0165 | 0.0068 | 0.1509 |
| 3.99 to 4.43 | 0.1527 | 0.0326 | 0.0194 | 0.0119 | 0.0888 |
| 4.43 to 4.87 | 0.1447 | 0.0271 | 0.0254 | 0.0381 | 0.0541 |
| 4.87 to 5.32 | 0.1956 | 0.0053 | 0.0732 | 0.0613 | 0.0557 |
| 5.32 to 5.76 | 0.1607 | 0.0102 | 0.0372 | 0.0748 | 0.0386 |
| 5.76 to 6.20 | 0.1818 | 0.0036 | 0.0296 | 0.0986 | 0.0501 |
| 6.20 to 6.65 | 0.0448 | 0.0038 | 0.0299 | 0.0070 | 0.0041 |
| 6.65 to 7.09 | 0.0317 | 0.0036 | 0.0273 | 0.0004 | 0.0005 |
| 7.09 to 7.53 | 0.0079 | 0.0004 | 0.0074 | 0.0001 | 0.0001 |
| 7.53 to 7.98 | 0.0293 | 0.0256 | 0.0031 | 0.0000 | 0.0005 |
| 7.98 to 8.42 | 0.0263 | 0.0211 | 0.0048 | 0.0000 | 0.0004 |
| 8.42 to 8.86 | 0.0398 | 0.0331 | 0.0061 | 0.0000 | 0.0006 |
| 8.86 to 9.30 | 0.0316 | 0.0266 | 0.0044 | 0.0000 | 0.0006 |
| 9.30 to 9.75 | 0.0079 | 0.0071 | 0.0008 | 0.0000 | 0.0000 |
| 9.75 to 10.19 | 0.0079 | 0.0072 | 0.0007 | 0.0000 | 0.0000 |
| 10.19 to 10.63 | 0.0079 | 0.0067 | 0.0012 | 0.0000 | 0.0000 |
| 10.63 to 11.08 | 0.0079 | 0.0068 | 0.0011 | 0.0000 | 0.0000 |
| 11.08 to 11.52 | 0.0079 | 0.0068 | 0.0011 | 0.0000 | 0.0000 |
| 11.52 to 11.96 | 0.0159 | 0.0138 | 0.0020 | 0.0000 | 0.0000 |
| 11.96 to 12.41 | 0.0079 | 0.0071 | 0.0009 | 0.0000 | 0.0000 |
| 12.41 to 12.85 | 0.0309 | 0.0291 | 0.0017 | 0.0000 | 0.0001 |
| 12.85 to 13.29 | 0.0644 | 0.0615 | 0.0028 | 0.0000 | 0.0001 |

### Heat capacity and entropy

With x = hν/kT, a mode adds k·x²eˣ/(eˣ − 1)² to the heat capacity, k[x/(eˣ − 1) − ln(1 − e⁻ˣ)] to the entropy, and hν/2 + kT ln(1 − e⁻ˣ) to the free energy. These are averaged over the mesh, and given per atom. The mean square frequency is 23.33 THz², which corresponds to a Debye temperature of (h/k)·√(5⟨ν²⟩/3) = 299 K.

| T (K) | Free energy (meV) | Energy (meV) | Entropy (k) | Cv (k) | Cv (J/(g K)) |
| --- | --- | --- | --- | --- | --- |
| 0 | 24.91 | 24.91 | 0.0000 | 0.0000 | 0.0000 |
| 30 | 24.63 | 25.57 | 0.3642 | 0.7265 | 0.0641 |
| 40 | 24.21 | 26.35 | 0.6205 | 1.0646 | 0.0940 |
| 50 | 23.56 | 27.39 | 0.8902 | 1.3559 | 0.1197 |
| 75 | 20.92 | 30.93 | 1.5487 | 1.8848 | 0.1664 |
| 100 | 16.93 | 35.37 | 2.1391 | 2.2097 | 0.1951 |
| 125 | 11.76 | 40.37 | 2.6561 | 2.4167 | 0.2134 |
| 150 | 5.53 | 45.73 | 3.1097 | 2.5550 | 0.2256 |
| 200 | −9.56 | 57.13 | 3.8700 | 2.7202 | 0.2401 |
| 250 | −27.61 | 69.07 | 4.4875 | 2.8099 | 0.2481 |
| 300 | −48.09 | 81.30 | 5.0049 | 2.8633 | 0.2528 |
| 350 | −70.63 | 93.71 | 5.4491 | 2.8972 | 0.2558 |
| 400 | −94.97 | 106.25 | 5.8375 | 2.9201 | 0.2578 |
| 450 | −120.88 | 118.87 | 6.1824 | 2.9362 | 0.2592 |
| 500 | −148.19 | 131.54 | 6.4924 | 2.9479 | 0.2602 |
| 600 | −206.53 | 157.02 | 7.0314 | 2.9634 | 0.2616 |
| 700 | −269.14 | 182.60 | 7.4890 | 2.9729 | 0.2625 |
| 800 | −335.43 | 208.25 | 7.8864 | 2.9792 | 0.2630 |
| 900 | −404.93 | 233.94 | 8.2375 | 2.9835 | 0.2634 |
| 1000 | −477.30 | 259.66 | 8.5521 | 2.9866 | 0.2637 |

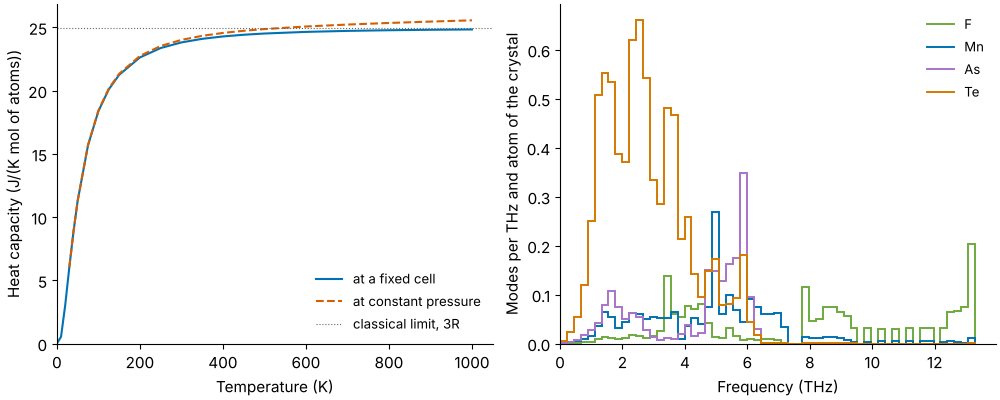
The lattice's heat capacity in S1 (left), and the density of the phonons from which it comes, divided among the elements by their shares of each mode's kinetic energy (right).

### Stiffness

The cell was strained by ±0.6% in each of the six Voigt directions, with shears as engineering strains, and its atoms were relaxed each time. x, y and z are the Cartesian axes in which the conventional cell's unit vectors are a = (1.000, 0.000, 0.000), b = (0.000, 1.000, 0.000), c = (−0.422, 0.000, 0.906). Stresses are in GPa, and positive in tension.

| Strain | xx | yy | zz | yz | xz | xy | Energy (meV/atom) | Largest shift (Å) |
| --- | --- | --- | --- | --- | --- | --- | --- | --- |
| +xx | 0.320 | 0.067 | 0.051 | 0.000 | −0.017 | 0.000 | 0.160 | 0.017 |
| −xx | −0.352 | −0.070 | −0.051 | 0.000 | 0.017 | 0.000 | 0.170 | 0.017 |
| +yy | 0.068 | 0.565 | 0.193 | 0.000 | −0.034 | 0.000 | 0.279 | 0.008 |
| −yy | −0.069 | −0.588 | −0.205 | 0.000 | 0.035 | 0.000 | 0.286 | 0.008 |
| +zz | 0.049 | 0.190 | 0.286 | 0.000 | −0.036 | 0.000 | 0.142 | 0.019 |
| −zz | −0.052 | −0.207 | −0.310 | 0.000 | 0.039 | 0.000 | 0.150 | 0.018 |
| +yz | −0.001 | −0.005 | −0.005 | 0.136 | 0.001 | −0.036 | 0.067 | 0.017 |
| −yz | −0.001 | −0.005 | −0.005 | −0.136 | 0.001 | 0.036 | 0.067 | 0.017 |
| +xz | −0.018 | −0.035 | −0.038 | 0.000 | 0.071 | 0.000 | 0.035 | 0.009 |
| −xz | 0.016 | 0.035 | 0.037 | 0.000 | −0.072 | 0.000 | 0.035 | 0.009 |
| +xy | 0.000 | 0.000 | 0.000 | −0.036 | −0.001 | 0.094 | 0.046 | 0.004 |
| −xy | 0.000 | 0.000 | 0.000 | 0.036 | −0.001 | −0.094 | 0.046 | 0.004 |

Each column of the stiffness is the difference between two such stresses over 0.012. So C₁₁ = (0.320 − (−0.352))/0.012 = 56.0 GPa. Making the matrix symmetric and giving it the relaxed structure's symmetry changes no entry by more than 0.1 GPa.

| C (GPa) | xx | yy | zz | yz | xz | xy |
| --- | --- | --- | --- | --- | --- | --- |
| xx | 56.0 | 11.4 | 8.5 | 0.0 | −2.8 | 0.0 |
| yy | 11.4 | 96.1 | 33.2 | 0.0 | −5.7 | 0.0 |
| zz | 8.5 | 33.2 | 49.7 | 0.0 | −6.2 | 0.0 |
| yz | 0.0 | 0.0 | 0.0 | 22.6 | 0.0 | −5.9 |
| xz | −2.8 | −5.7 | −6.2 | 0.0 | 11.9 | 0.0 |
| xy | 0.0 | 0.0 | 0.0 | −5.9 | 0.0 | 15.7 |

Its least eigenvalue is 10.9 GPa, so it resists every strain. Its inverse is the compliance S, and one over the sum of S's upper left nine entries is the static bulk modulus under even pressure, 27.9 GPa.

### Grüneisen parameters

The force constants were calculated again in each of the twelve strained cells. A mode with eigenvector e and angular frequency ω then has γᵢ = −⟨e|∂D/∂εᵢ|e⟩/(2ω²) = −∂ln ω/∂εᵢ, where D is the dynamical matrix, and its volume parameter is the mean of γ along x, y and z. The optical modes at Γ are these. Each tensor is given the relaxed structure's symmetry, since a supercell can have less. Modes within 0.005 THz share their mean. No separate long-range electric term is added to the phonons, so the splitting of longitudinal from transverse optical modes is missing at Γ and rough near it.

| Mode | THz | Mostly | γ xx | γ yy | γ zz | γ volume |
| --- | --- | --- | --- | --- | --- | --- |
| 4 | 0.94 | Te 81% | 1.18 | −1.15 | −0.90 | −0.29 |
| 5 | 1.11 | Te 98% | 0.82 | 2.34 | 2.40 | 1.85 |
| 6 | 1.17 | Te 69% | 0.93 | 0.60 | 1.01 | 0.85 |
| 7 | 1.36 | Te 62% | 0.35 | 5.58 | 1.60 | 2.51 |
| 8 | 1.42 | Te 90% | 1.27 | 0.81 | 1.64 | 1.24 |
| 9 | 1.49 | Te 42% | 0.65 | 2.91 | 2.42 | 1.99 |
| 10 | 1.66 | Te 77% | −0.88 | −0.24 | 1.56 | 0.15 |
| 11 | 1.71 | Te 76% | 1.03 | 6.42 | 3.21 | 3.55 |
| 12 | 1.88 | Te 77% | 0.30 | 1.42 | 1.66 | 1.13 |
| 13 | 2.30 | Mn 48% | 0.28 | 1.42 | 2.45 | 1.38 |
| 14 | 2.32 | Te 88% | 0.85 | 2.36 | 0.68 | 1.30 |
| 15 | 2.36 | Te 84% | 0.68 | 1.49 | 0.03 | 0.74 |
| 16 | 2.46 | Te 83% | 0.65 | −0.01 | −0.07 | 0.19 |
| 17 | 2.54 | Te 97% | 3.88 | 0.08 | 0.62 | 1.53 |
| 18 | 2.70 | Te 90% | 1.05 | 1.22 | 1.62 | 1.29 |
| 19 | 2.72 | Te 91% | 2.99 | −1.04 | −0.73 | 0.41 |
| 20 | 2.86 | Te 78% | 1.23 | 0.06 | −0.01 | 0.43 |
| 21 | 3.35 | F 90% | 0.94 | −3.34 | −0.01 | −0.80 |
| 22 | 3.47 | Te 94% | −0.39 | 1.82 | 1.02 | 0.81 |
| 23 | 3.47 | Te 99% | −0.39 | 1.82 | 1.02 | 0.81 |
| 24 | 3.56 | Te 91% | 0.50 | 1.14 | 1.07 | 0.90 |
| 25 | 3.64 | Te 94% | 0.48 | 0.83 | 0.76 | 0.69 |
| 26 | 3.90 | As 62% | −1.09 | 5.70 | −1.16 | 1.15 |
| 27 | 4.34 | Mn 87% | −0.14 | 2.34 | 0.56 | 0.92 |
| 28 | 4.42 | Te 53% | 0.26 | 0.80 | 0.45 | 0.50 |
| 29 | 4.57 | Te 84% | 0.18 | 1.13 | 0.42 | 0.58 |
| 30 | 4.88 | Te 56% | 1.00 | 0.29 | 0.29 | 0.53 |
| 31 | 4.97 | Mn 66% | 2.00 | −0.83 | −0.56 | 0.21 |
| 32 | 5.16 | As 65% | 0.17 | 1.54 | 0.13 | 0.61 |
| 33 | 5.44 | Mn 44% | 0.74 | −1.01 | −0.55 | −0.27 |
| 34 | 5.70 | As 48% | −0.16 | 0.15 | 0.22 | 0.07 |
| 35 | 5.91 | As 61% | 0.17 | 0.09 | −0.13 | 0.04 |
| 36 | 6.02 | As 66% | −0.08 | 0.91 | −0.29 | 0.18 |
| 37 | 6.16 | Mn 62% | −0.21 | 0.43 | 0.36 | 0.19 |
| 38 | 6.20 | As 61% | −0.02 | 1.46 | −0.13 | 0.44 |
| 39 | 9.03 | F 82% | 0.02 | −1.25 | 1.71 | 0.16 |
| 40 | 10.02 | F 99% | 0.00 | 0.39 | 1.40 | 0.60 |
| 41 | 10.16 | F 76% | 0.53 | 5.67 | 0.12 | 2.10 |
| 42 | 13.28 | F 93% | 0.17 | 3.78 | 0.35 | 1.43 |

Over the whole mesh, with the branches numbered by frequency at each wave vector:

| Branch | Range (THz) | Mean γ | Its standard deviation | Heat capacity at 300 K (k) | Mostly |
| --- | --- | --- | --- | --- | --- |
| 1 | 0.07 to 1.31 | 1.56 | 1.48 | 0.996 | Te 83% |
| 2 | 0.21 to 1.38 | 1.67 | 0.92 | 0.997 | Te 87% |
| 3 | 0.32 to 1.49 | 0.96 | 0.97 | 0.997 | Te 83% |
| 4 | 0.84 to 1.54 | 0.77 | 0.91 | 0.996 | Te 81% |
| 5 | 0.99 to 1.73 | 0.81 | 0.81 | 0.996 | Te 79% |
| 6 | 1.14 to 1.79 | 0.68 | 0.74 | 0.995 | Te 78% |
| 7 | 1.25 to 1.84 | 0.88 | 0.64 | 0.994 | Te 79% |
| 8 | 1.32 to 1.95 | 0.89 | 0.52 | 0.994 | Te 80% |
| 9 | 1.42 to 2.22 | 1.25 | 0.58 | 0.992 | Te 79% |
| 10 | 1.52 to 2.28 | 1.31 | 0.54 | 0.991 | Te 78% |
| 11 | 1.72 to 2.43 | 1.43 | 0.69 | 0.990 | Te 77% |
| 12 | 1.83 to 2.46 | 1.30 | 0.57 | 0.989 | Te 75% |
| 13 | 2.05 to 2.56 | 1.13 | 0.46 | 0.988 | Te 76% |
| 14 | 2.21 to 2.59 | 0.96 | 0.27 | 0.988 | Te 85% |
| 15 | 2.24 to 2.78 | 0.86 | 0.31 | 0.986 | Te 83% |
| 16 | 2.41 to 2.84 | 0.81 | 0.22 | 0.985 | Te 85% |
| 17 | 2.47 to 3.03 | 0.92 | 0.25 | 0.984 | Te 79% |
| 18 | 2.49 to 3.16 | 0.93 | 0.22 | 0.983 | Te 80% |
| 19 | 2.65 to 3.23 | 0.79 | 0.16 | 0.981 | Te 86% |
| 20 | 2.84 to 3.34 | 0.64 | 0.36 | 0.979 | Te 78% |
| 21 | 3.28 to 3.44 | 0.36 | 0.60 | 0.976 | Te 60% |
| 22 | 3.31 to 3.57 | 0.74 | 0.21 | 0.975 | Te 82% |
| 23 | 3.44 to 3.74 | 0.58 | 0.37 | 0.973 | Te 68% |
| 24 | 3.55 to 3.82 | 0.76 | 0.18 | 0.972 | Te 81% |
| 25 | 3.62 to 4.06 | 0.60 | 0.13 | 0.969 | Te 78% |
| 26 | 3.82 to 4.25 | 0.64 | 0.28 | 0.966 | Te 61% |
| 27 | 4.03 to 4.46 | 0.63 | 0.16 | 0.963 | Te 62% |
| 28 | 4.32 to 4.70 | 0.49 | 0.21 | 0.958 | Te 38% |
| 29 | 4.58 to 4.88 | 0.69 | 0.11 | 0.953 | As 38% |
| 30 | 4.80 to 4.95 | 0.48 | 0.13 | 0.950 | Mn 37% |
| 31 | 4.93 to 5.13 | 0.35 | 0.14 | 0.948 | Mn 50% |
| 32 | 5.01 to 5.30 | 0.46 | 0.19 | 0.945 | As 45% |
| 33 | 5.30 to 5.63 | 0.24 | 0.32 | 0.939 | As 38% |
| 34 | 5.41 to 5.80 | 0.29 | 0.14 | 0.936 | As 52% |
| 35 | 5.69 to 5.90 | 0.06 | 0.09 | 0.931 | As 60% |
| 36 | 5.77 to 6.05 | 0.10 | 0.12 | 0.930 | As 62% |
| 37 | 5.86 to 7.04 | 0.24 | 0.09 | 0.919 | Mn 51% |
| 38 | 6.10 to 7.17 | 0.77 | 0.37 | 0.914 | Mn 71% |
| 39 | 7.78 to 9.14 | 0.61 | 0.33 | 0.860 | F 87% |
| 40 | 7.94 to 9.90 | 1.04 | 0.28 | 0.851 | F 82% |
| 41 | 10.32 to 12.75 | 1.32 | 0.13 | 0.751 | F 89% |
| 42 | 12.81 to 13.29 | 1.27 | 0.11 | 0.701 | F 96% |

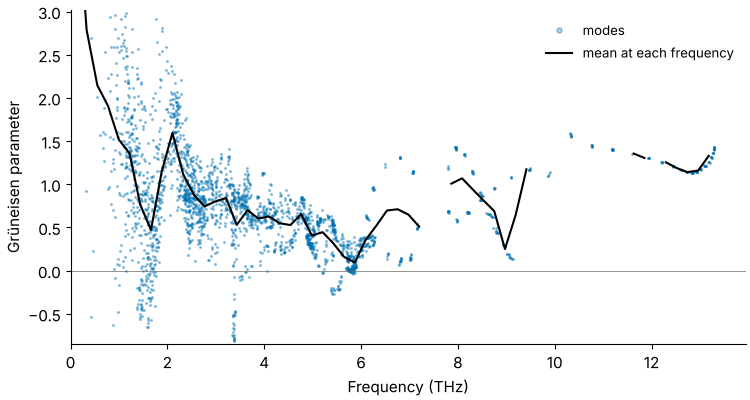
The volume Grüneisen parameters of 2,500 modes of S1 picked at random from the mesh, of which 13 lie outside the plot. A positive one softens as the crystal swells. Modes with a negative one hold 5.7% of the heat capacity at 300 K.

### Expansion to first order

Warming at a fixed cell builds up a thermal pressure, positive in compression, whose slope with temperature is Σ c·γᵢ/V over the modes, where c is a mode's heat capacity. Letting the cell yield turns that into α = S·Σ c·γ/V. At 300 K, Cv = 2.8633 k per atom and V = 26.154 Å³ per atom, so Cv/V = 1.5115 MPa/K.

| Direction | γ, weighted by heat capacity | Thermal pressure's slope (MPa/K) | α (10⁻⁶/K) |
| --- | --- | --- | --- |
| xx | 0.624 | 0.943 | 12.94 |
| yy | 1.062 | 1.606 | 11.35 |
| zz | 0.691 | 1.045 | 11.70 |
| yz | 0.000 | 0.000 | 0.00 |
| xz | −0.088 | −0.133 | 3.56 |
| xy | 0.000 | 0.000 | 0.00 |

The first three add up to a volume coefficient of 36.0×10⁻⁶/K, and the shears are engineering strains. The tensor's principal values are 10.4, 11.3, 14.2×10⁻⁶/K. Zero-point motion alone swells the static cell by 0.29% in volume. The heat capacity at constant pressure adds T·V·α·C·α, which is 0.0240 k per atom at 300 K.

| T (K) | γ = αBV/Cv | α along a (10⁻⁶/K) | along b | along c | α volume | Volume over the static one (%) | Cp (J/(K mol of atoms)) |
| --- | --- | --- | --- | --- | --- | --- | --- |
| 30 | 1.008 | 5.08 | 1.94 | 4.97 | 13.83 | 0.305 | 6.043 |
| 40 | 0.916 | 6.91 | 3.07 | 6.54 | 18.43 | 0.321 | 8.857 |
| 50 | 0.852 | 8.28 | 4.12 | 7.62 | 21.84 | 0.341 | 11.285 |
| 75 | 0.762 | 10.39 | 6.13 | 9.09 | 27.15 | 0.403 | 15.697 |
| 100 | 0.721 | 11.45 | 7.50 | 9.78 | 30.10 | 0.475 | 18.416 |
| 125 | 0.700 | 12.02 | 8.49 | 10.15 | 31.95 | 0.553 | 20.156 |
| 150 | 0.687 | 12.35 | 9.25 | 10.34 | 33.18 | 0.634 | 21.325 |
| 200 | 0.675 | 12.70 | 10.30 | 10.50 | 34.67 | 0.804 | 22.738 |
| 250 | 0.668 | 12.85 | 10.94 | 10.54 | 35.49 | 0.980 | 23.523 |
| 300 | 0.665 | 12.94 | 11.35 | 10.56 | 35.99 | 1.159 | 24.006 |
| 350 | 0.663 | 12.99 | 11.62 | 10.56 | 36.30 | 1.339 | 24.327 |
| 400 | 0.662 | 13.02 | 11.81 | 10.55 | 36.51 | 1.521 | 24.555 |
| 450 | 0.661 | 13.04 | 11.94 | 10.55 | 36.66 | 1.704 | 24.727 |
| 500 | 0.660 | 13.06 | 12.04 | 10.55 | 36.77 | 1.888 | 24.862 |
| 600 | 0.659 | 13.08 | 12.18 | 10.54 | 36.92 | 2.256 | 25.065 |
| 700 | 0.659 | 13.09 | 12.26 | 10.54 | 37.01 | 2.626 | 25.219 |
| 800 | 0.658 | 13.10 | 12.31 | 10.54 | 37.07 | 2.996 | 25.344 |
| 900 | 0.658 | 13.11 | 12.35 | 10.53 | 37.11 | 3.367 | 25.454 |
| 1000 | 0.658 | 13.11 | 12.38 | 10.53 | 37.13 | 3.739 | 25.553 |

Under 30 K the mesh is too coarse for the few modes that count.

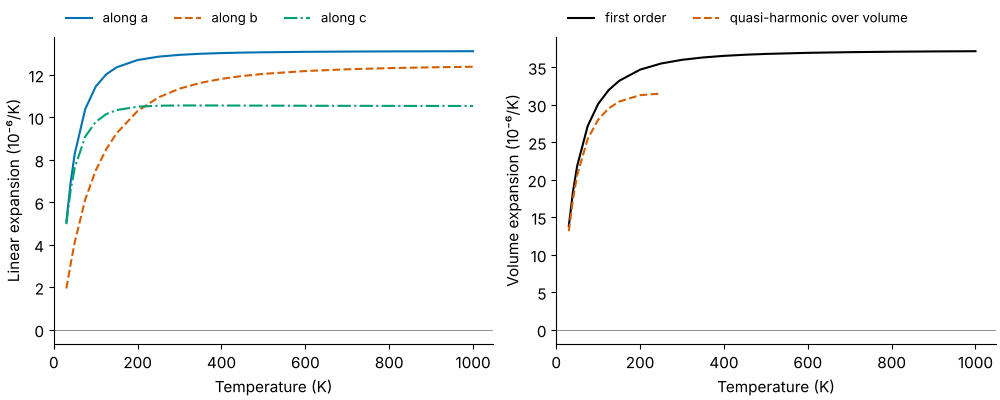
The coefficients of thermal expansion of S1, along the conventional cell's axes to first order (left) and of its volume (right). The quasi-harmonic curve ends where its least free energy leaves the volumes in the fit, or at 1,000 K.

### The quasi-harmonic approximation over volume

At each of these volumes the cell's shape and the atoms were relaxed in the static potential, and the phonons were calculated again. Energies are in meV per atom, the static one being measured from the static minimum.

| Change (%) | Volume (Å³/atom) | Static energy | Static pressure (GPa) | Lowest mode (THz) | Mean (THz) | Phonons' free energy at 0 K | 300 K | 600 K | 900 K | In the fit |
| --- | --- | --- | --- | --- | --- | --- | --- | --- | --- | --- |
| −3.5 | 25.238 | 3.05 | 1.117 | 0.11 | 4.099 | 25.43 | −46.06 | −202.58 | −399.04 | yes |
| −2.0 | 25.631 | 0.96 | 0.604 | 0.09 | 4.057 | 25.17 | −47.15 | −204.71 | −402.21 | yes |
| −1.0 | 25.892 | 0.23 | 0.291 | 0.08 | 4.039 | 25.05 | −47.52 | −205.43 | −403.28 | yes |
| 0.0 | 26.154 | 0.00 | 0.000 | 0.07 | 4.016 | 24.91 | −48.09 | −206.53 | −404.93 | yes |
| 1.0 | 26.415 | 0.22 | −0.268 | 0.04 | 3.994 | 24.78 | −48.67 | −207.66 | −406.62 | yes |
| 2.0 | 26.677 | 0.86 | −0.512 | 0.05i | 3.972 | 24.64 | −49.27 | −208.82 | −408.35 | no |
| 3.5 | 27.069 | 2.52 | −0.837 | 0.09i | 3.942 | 24.46 | −50.09 | −210.43 | −410.74 | no |
| 5.0 | 27.461 | 4.92 | −1.114 | 0.11i | 3.914 | 24.28 | −50.89 | −211.98 | −413.04 | no |
| 7.0 | 27.985 | 9.07 | −1.415 | 0.16i | 3.882 | 24.08 | −51.86 | −213.86 | −415.85 | no |
| 9.5 | 28.638 | 15.46 | −1.703 | 0.19i | 3.852 | 23.90 | −52.83 | −215.74 | −418.63 | no |

Modes that are imaginary or under 0.1 THz are left out of the sums, and take their entropy with them. So the fit uses the longest run of volumes round the static one in which a real lowest mode keeps a third of its frequency, the share that is left out changes by under 0.05%, the cell relaxed, and the results lie on smooth curves.

The static energy is fitted by a third-order Birch–Murnaghan curve, which gives the calculated pressures within 0.01 GPa, and the phonons' free energy by a parabola, which misses it at 300 K by at most 0.123 meV per atom. Their sum F is least at the equilibrium volume. There B = V·∂²F/∂V², α = (∂s/∂V)/B with s the entropy, and Cp = Cv + T·V·B·α².

| T (K) | Volume (Å³/atom) | B (GPa) | α volume (10⁻⁶/K) | The same to first order | Cp (J/(K mol of atoms)) |
| --- | --- | --- | --- | --- | --- |
| 0 | 26.2279 | 28.2 | 0.0 | 0.0 | 0.000 |
| 50 | 26.2408 | 28.2 | 20.6 | 21.8 | 11.310 |
| 75 | 26.2561 | 28.2 | 25.4 | 27.2 | 15.715 |
| 100 | 26.2738 | 28.3 | 28.0 | 30.1 | 18.427 |
| 125 | 26.2929 | 28.3 | 29.5 | 31.9 | 20.160 |
| 150 | 26.3126 | 28.3 | 30.4 | 33.2 | 21.322 |
| 200 | 26.3532 | 28.5 | 31.3 | 34.7 | 22.719 |
| 250 | 26.3947 | 28.6 | 31.5 | 35.5 | 23.487 |

By 300 K the least free energy has left the volumes in the fit, and no value is given.

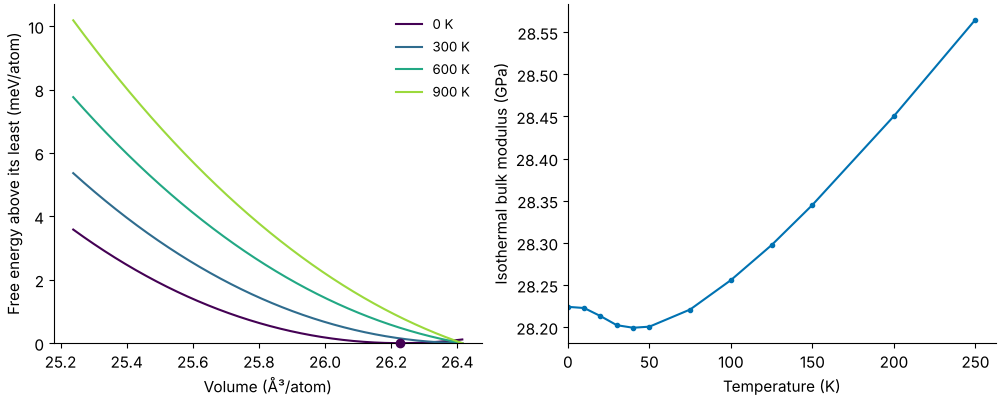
The fitted quasi-harmonic free energy of S1 against volume, each curve measured from its own lowest value, with a dot on each minimum that lies inside the range (left). The bulk modulus is the curvature at the minimum (right).

### Error bars

The first-order calculation was repeated with a supercell of 126 atoms, a mesh of 14×6×6 and strains of ±1.0%. Its lowest mode is 0.12 THz. At 300 K the two runs give the following.

| Run | α along a (10⁻⁶/K) | along b | along c | α volume | γ = αBV/Cv | Static B (GPa) | Cp (J/(K mol of atoms)) | Entropy (J/(K mol of atoms)) |
| --- | --- | --- | --- | --- | --- | --- | --- | --- |
| Main | 12.94 | 11.35 | 10.56 | 35.99 | 0.67 | 27.94 | 24.01 | 41.61 |
| Repeated | 16.50 | 11.41 | 8.84 | 37.93 | 0.70 | 27.78 | 24.02 | 41.62 |

The route over volume ends at 250 K, so the two theories' difference there is carried to 300 K in proportion to the temperature.

The potential was tested against r²SCAN+rVV10 (with 2 of the cell's spins up and 2 down, and U = 1.90 eV on Mn, from the calculation of U) in a cell of 28 atoms of S1, at rest and with every atom moved at random by about 0.06 Å along each axis, one way and then the opposite way. The part of the forces that changes sign is harmonic, and the part that keeps its sign is anharmonic.

| Part | DFT's rms force (eV/Å) | The potential's over DFT's, by least squares | Rms miss |
| --- | --- | --- | --- |
| Harmonic | 0.3476 | 1.00 | 5% |
| Anharmonic | 0.0749 | 1.03 | 8% |

Scaling each set of constants to match DFT gives a further row. The expansion goes as the cubic constants over the square of the harmonic ones, γ as their plain ratio, B as the harmonic ones, and the entropy as −1.5R times their logarithm.

| Value | Source | Arithmetic | Change |
| --- | --- | --- | --- |
| Volume expansion, first order (10⁻⁶/K) | supercell, mesh and strain | 37.93 − 35.99 | 1.94 |
| Volume expansion, first order (10⁻⁶/K) | the two theories | (31.49 − 35.49) × 300/250 | −4.80 |
| Volume expansion, first order (10⁻⁶/K) | the potential against DFT | 35.99 × (1.00²/1.03 − 1) | −1.05 |
| Grüneisen parameter, αBV/Cv | supercell, mesh and strain | 0.70 − 0.67 | 0.03 |
| Grüneisen parameter, αBV/Cv | the two theories | −4.80 × 0.0185, which is BV/Cv in 10⁶ K | −0.09 |
| Grüneisen parameter, αBV/Cv | the potential against DFT | 0.67 × (1.00/1.03 − 1) | −0.02 |
| Cp (J/(K mol of atoms)) | supercell, mesh and strain | 24.02 − 24.01 | 0.01 |
| Cp (J/(K mol of atoms)) | the expansion's bar | 2 × 5.28/35.99 × 0.20, which is Cp − Cv | 0.06 |
| Vibrational entropy (J/(K mol of atoms)) | supercell, mesh and strain | 41.62 − 41.61 | 0.01 |
| Vibrational entropy (J/(K mol of atoms)) | the potential against DFT | 1.5R × ln 1.00 | 0.00 |
| Static bulk modulus (GPa) | supercell, mesh and strain | 27.78 − 27.94 | −0.16 |
| Static bulk modulus (GPa) | the potential against DFT | 27.94 × (1/1.00 − 1) | 0.00 |

A value's bar is the root of the sum of the squares of its changes, and at least one in the last place that is printed.

## The polymorph's values

| At 300 K | Value | Error bar | The bar covers |
| --- | --- | --- | --- |
| Volume expansion, first order (10⁻⁶/K) | 36.0 | ±5.3 | supercell, mesh and strain; the two theories; the potential against DFT |
| Grüneisen parameter, αBV/Cv | 0.67 | ±0.10 | supercell, mesh and strain; the two theories; the potential against DFT |
| Cp (J/(K mol of atoms)) | 24.01 | ±0.06 | supercell, mesh and strain; the expansion's bar |
| Vibrational entropy (J/(K mol of atoms)) | 41.61 | ±0.01 | supercell, mesh and strain; the potential against DFT |
| Static bulk modulus (GPa) | 27.9 | ±0.2 | supercell, mesh and strain; the potential against DFT |
| Cp (J/(g K)) | 0.255 | ±0.001 | supercell, mesh and strain; the expansion's bar |
| Debye temperature of the hot limit, from the mean square frequency (K) | 299 | not calculated | nothing |

The linear expansion of S1 at 300 K, to first order and in 10⁻⁶/K, is:

| Run | Along a | Along b | Along c | Least principal value | Middle | Greatest |
| --- | --- | --- | --- | --- | --- | --- |
| Main | 12.9 | 11.3 | 10.6 | 10.4 | 11.3 | 14.2 |
| Repeated with other settings | 16.5 | 11.4 | 8.8 | 8.8 | 11.4 | 17.7 |

As a test, six supercells were drawn from the harmonic phonons' own distribution of displacements, with zero-point motion. This is the rms force that the harmonic constants miss in them, as a share of the whole, at the first of 100, 300 and 600 K where it passes 40%. A large share need not shift an element's mean frequency much.

| T (K) | All atoms of S1 | F | Mn | As | Te |
| --- | --- | --- | --- | --- | --- |
| 600 | 44% | 52% | 53% | 34% | 39% |

No bar covers anharmonicity beyond the quasi-harmonic level or the functional's error. The test against DFT enters only as overall ratios of the forces in a fixed cell, and strains nothing, so the potential's error can be far over these bars, most of all in the bulk modulus. The two runs' linear values differ by over half of their range, so the anisotropy isn't resolved. The potential has no spins, so magnetic order, its heat capacity and its coupling to the lattice are left out. In S1 44% of the rms force at 600 K isn't harmonic, so its values at that temperature and above are rough. No separate long-range electric term is added to the phonons, so the splitting of longitudinal from transverse optical modes is missing at Γ and rough near it. Values above room temperature assume that the phase survives. The electrons' heat capacity is left out.
